# The statistical mechanics of K16CaPb11Br32O4

The nominal charges in K16CaPb11Br32O4 are K +1, Ca +2, Pb +2, Br -1 and O -2. This works out the orderings within each of its polymorphs, which polymorph is lowest at each temperature, and whether it would split into other compounds. These energies come from a learned interatomic potential, not from DFT, and are for static structures at zero pressure. Heights are in meV per atom above the lowest state that the search found. A structure is given by its space group, its conventional cell in Å and degrees, and one atom of each site, with its Wyckoff position and fractional coordinates. Wave vectors and meshes refer to the primitive cell that was calculated, which isn't always the one printed. An atom's neighbours are those within 1.2 times the distance of its nearest, with each distance scaled by the two atoms' covalent radii, and any within the sum of those radii.

## Exchanges

The energy in eV to exchange two atoms and relax, from the cheapest to the dearest exchange tried:
In S2, in a cell of 64 atoms: O with Br, 1.35 to 5.14; K with Ca, 0.31 to 0.68; K with Pb, 0.22 to 1.03; Ca with Pb, 0.00 to 0.36.
In S145, in a cell of 64 atoms: O with Br, 1.37 to 5.42; K with Ca, 0.63 to 1.17; K with Pb, 0.38 to 1.09; Ca with Pb, 0.00 to 0.20.
In S225, in a cell of 64 atoms: O with Br, 0.53 to 4.50; K with Ca, 0.85 to 1.46; K with Pb, 0.01 to 0.99; Ca with Pb, 0.13 to 0.57.
In S4031, in a cell of 64 atoms: O with Br, -3.11 to 0.09; K with Ca, -0.72 to 0.15; K with Pb, -1.34 to 0.13; Ca with Pb, 0.03 to 1.25.

## Framework F1

Framework F1 was taken from state S2. In its cell of 64 atoms, K, Ca and Pb share sites, which gives 365061060 arrangements. With the shared sites taken as alike it has space group P1, and 2 symmetry operations map the cell on itself. 3746 distinct ones were relaxed. A lattice cluster expansion proposed most of them, by importance sampling, but every energy is the potential's own. In 128 the atoms left the framework as they relaxed.

At 900 K, kT = 0.07756 eV. For F1, the 10 largest terms g exp(−ΔE/kT), with ΔE in eV for the cell of 64 atoms above its lowest ordering, and g the number of arrangements that an ordering stands for:
131.3 × exp(−0.2763/0.07756) = 3.724
195 × exp(−0.3119/0.07756) = 3.494
678.4 × exp(−0.4152/0.07756) = 3.211
2 × exp(−0.0000/0.07756) = 2
2 × exp(−0.0162/0.07756) = 1.623
157.7 × exp(−0.3560/0.07756) = 1.601
2453 × exp(−0.5814/0.07756) = 1.362
351.3 × exp(−0.4369/0.07756) = 1.257
2 × exp(−0.0476/0.07756) = 1.082
132.2 × exp(−0.3764/0.07756) = 1.031
The other 3736 orderings add 34.27.
Z = 54.66, so F = −kT ln Z = -0.3103 eV for the cell, or -4.85 meV/atom. The mean ΔE is 0.3768 eV, so S = ln Z + ⟨ΔE⟩/kT = 4.001 + 4.858 = 8.859 k for the cell, against ln 365061060 = 19.716 k for a random arrangement.

The lowest ordering of F1:
P1; a 11.686, b 11.985, c 17.124, α 99.9, β 100.8, γ 115.5
K 0.651 0.108 0.616
K 0.877 0.737 0.735
K 0.007 0.112 0.132
K 0.857 0.418 0.369
K 0.697 0.973 0.323
K 0.171 0.822 0.019
K 0.104 0.234 0.949
K 0.029 0.506 0.637
K 0.638 0.099 0.110
K 0.328 0.565 0.340
K 0.880 0.737 0.234
K 0.998 0.099 0.627
K 0.859 0.420 0.865
K 0.707 0.998 0.828
K 0.178 0.821 0.520
K 0.029 0.512 0.130
Ca 0.701 0.748 0.967
Pb 0.466 0.337 0.175
Pb 0.545 0.398 0.972
Pb 0.698 0.755 0.470
Pb 0.455 0.607 0.089
Pb 0.328 0.957 0.319
Pb 0.352 0.550 0.856
Pb 0.454 0.323 0.667
Pb 0.548 0.403 0.473
Pb 0.451 0.603 0.586
Pb 0.329 0.953 0.817
Pb 0.106 0.244 0.446
Br 0.730 0.872 0.648
Br 0.113 0.690 0.321
Br 0.939 0.215 0.290
Br 0.372 0.116 0.023
Br 0.364 0.799 0.195
Br 0.184 0.536 0.975
Br 0.862 0.217 0.500
Br 0.132 0.944 0.689
Br 0.513 0.853 0.935
Br 0.604 0.631 0.284
Br 0.745 0.412 0.179
Br 0.298 0.280 0.838
Br 0.563 0.159 0.292
Br 0.559 0.167 0.793
Br 0.228 0.392 0.152
Br 0.869 0.630 0.521
Br 0.737 0.873 0.137
Br 0.111 0.695 0.822
Br 0.928 0.224 0.772
Br 0.932 0.928 0.933
Br 0.980 0.961 0.420
Br 0.171 0.527 0.479
Br 0.849 0.222 0.008
Br 0.129 0.939 0.186
Br 0.508 0.869 0.442
Br 0.597 0.619 0.789
Br 0.738 0.417 0.671
Br 0.294 0.271 0.343
Br 0.366 0.801 0.694
Br 0.380 0.110 0.523
Br 0.222 0.382 0.653
Br 0.855 0.623 0.018
O 0.513 0.577 0.966
O 0.455 0.419 0.570
O 0.531 0.585 0.475
O 0.475 0.432 0.078
K has 6 to 8 Br/O at 2.88–3.79 Å (uncounted ones from 3.88); Ca has 6 Br/O at 2.26–2.98 Å; Pb has 3 to 6 Br/O at 2.16–3.38 Å (uncounted ones from 3.29).
Volume 31.85 Å³/atom. Energy 0.0 meV/atom.

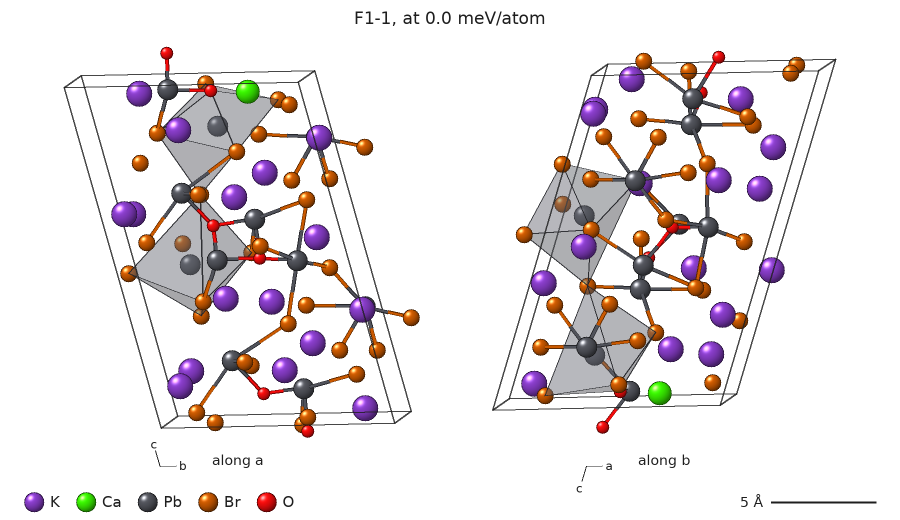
F1-1, at 0.0 meV/atom, seen along a (left) and along b (right), with its conventional cell outlined. Polyhedra are drawn round Pb where four to nine neighbours enclose it, and the bonds of K and Ca are left out.

The special quasirandom structure of F1, relaxed:
P1; a 11.984, b 12.018, c 17.294, α 98.1, β 102.7, γ 117.2
K 0.402 0.248 0.174
K 0.517 0.380 0.984
K 0.788 0.793 0.486
K 0.308 0.934 0.299
K 0.309 0.552 0.881
K 0.899 0.762 0.719
K 0.039 0.173 0.195
K 0.125 0.822 0.999
K 0.139 0.235 0.974
K 0.993 0.452 0.638
K 0.584 0.389 0.487
K 0.697 0.757 0.970
K 0.318 0.969 0.796
K 0.840 0.738 0.198
K 0.729 0.030 0.829
K 0.177 0.785 0.502
Ca 0.426 0.564 0.381
Pb 0.448 0.575 0.105
Pb 0.597 0.038 0.565
Pb 0.812 0.445 0.334
Pb 0.740 0.029 0.322
Pb 0.448 0.305 0.675
Pb 0.502 0.612 0.601
Pb 0.577 0.046 0.060
Pb 0.040 0.153 0.684
Pb 0.849 0.457 0.855
Pb 0.210 0.280 0.490
Pb 0.990 0.478 0.122
Br 0.763 0.922 0.656
Br 0.044 0.671 0.304
Br 0.939 0.278 0.327
Br 0.359 0.078 0.987
Br 0.415 0.900 0.145
Br 0.116 0.539 0.998
Br 0.861 0.162 0.518
Br 0.104 0.957 0.620
Br 0.500 0.866 0.903
Br 0.631 0.560 0.310
Br 0.708 0.357 0.154
Br 0.257 0.215 0.822
Br 0.594 0.203 0.338
Br 0.618 0.233 0.853
Br 0.216 0.484 0.226
Br 0.896 0.589 0.522
Br 0.747 0.941 0.155
Br 0.089 0.673 0.805
Br 0.963 0.290 0.800
Br 0.931 0.924 0.894
Br 0.938 0.962 0.370
Br 0.240 0.535 0.479
Br 0.882 0.213 0.033
Br 0.107 0.957 0.161
Br 0.507 0.840 0.404
Br 0.652 0.558 0.782
Br 0.700 0.326 0.656
Br 0.302 0.280 0.351
Br 0.440 0.890 0.658
Br 0.373 0.075 0.495
Br 0.240 0.413 0.679
Br 0.839 0.589 0.013
O 0.503 0.589 0.999
O 0.418 0.384 0.572
O 0.565 0.605 0.499
O 0.365 0.374 0.078
K has 4 to 7 Br/O at 2.50–3.73 Å (uncounted ones from 3.60); Ca has 6 Br/O at 2.16–3.01 Å; Pb has 2 to 7 Br/O at 2.07–3.37 Å (uncounted ones from 3.30).
Volume 32.43 Å³/atom. Energy +84.9 meV/atom.

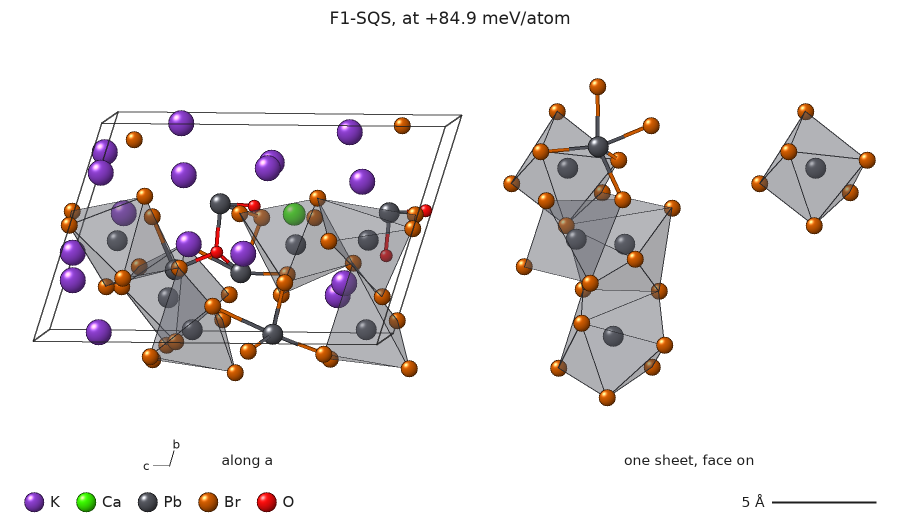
F1-SQS, at +84.9 meV/atom, seen along a (left) and as one sheet, face on (right), with its conventional cell outlined. Polyhedra are drawn round Pb where four to nine neighbours enclose it, and the bonds of K and Ca are left out.

## Framework F2

Framework F2 was taken from state S145. In its cell of 64 atoms, K, Ca and Pb share sites, which gives 365061060 arrangements. With the shared sites taken as alike it has space group P-1, and 2 symmetry operations map the cell on itself. 1212 distinct ones were relaxed. A lattice cluster expansion proposed most of them, by importance sampling, but every energy is the potential's own. In 104 the atoms left the framework as they relaxed.

At 300 K, kT = 0.02585 eV. For F2, the 10 largest terms g exp(−ΔE/kT), with ΔE in eV for the cell of 64 atoms above its lowest ordering, and g the number of arrangements that an ordering stands for:
2 × exp(−0.0000/0.02585) = 2
2 × exp(−0.0017/0.02585) = 1.875
2 × exp(−0.1087/0.02585) = 0.02981
2 × exp(−0.1496/0.02585) = 0.006143
2 × exp(−0.1722/0.02585) = 0.002557
2 × exp(−0.1722/0.02585) = 0.002557
2 × exp(−0.1744/0.02585) = 0.002351
8.55 × exp(−0.2374/0.02585) = 0.0008795
2 × exp(−0.3011/0.02585) = 1.748e-05
2 × exp(−0.3011/0.02585) = 1.748e-05
The other 1202 orderings add 6.927e-05.
Z = 3.92, so F = −kT ln Z = -0.0353 eV for the cell, or -0.55 meV/atom. The mean ΔE is 0.0022 eV, so S = ln Z + ⟨ΔE⟩/kT = 1.366 + 0.087 = 1.453 k for the cell, against ln 365061060 = 19.716 k for a random arrangement.

The lowest ordering of F2:
P1; a 8.873, b 15.619, c 17.484, α 112.7, β 104.5, γ 90.1
K 0.638 0.660 0.778
K 0.144 0.679 0.791
K 0.605 0.190 0.705
K 0.129 0.662 0.250
K 0.870 0.434 0.249
K 0.619 0.671 0.251
K 0.732 0.492 0.971
K 0.996 0.861 0.496
K 0.872 0.935 0.746
K 0.109 0.209 0.720
K 0.373 0.933 0.750
K 0.116 0.200 0.255
K 0.875 0.928 0.244
K 0.607 0.204 0.248
K 0.751 0.008 0.001
K 0.016 0.375 0.531
Ca 0.694 0.107 0.468
Pb 0.237 0.443 0.979
Pb 0.480 0.759 0.026
Pb 0.266 0.107 0.473
Pb 0.042 0.758 0.025
Pb 0.513 0.422 0.520
Pb 0.249 0.945 0.999
Pb 0.451 0.241 0.987
Pb 0.717 0.625 0.513
Pb 0.292 0.623 0.513
Pb 0.024 0.242 0.986
Pb 0.495 0.926 0.502
Br 0.034 0.451 0.103
Br 0.806 0.278 0.607
Br 0.311 0.544 0.643
Br 0.829 0.543 0.642
Br 0.951 0.583 0.885
Br 0.893 0.148 0.371
Br 0.431 0.583 0.886
Br 0.916 0.324 0.857
Br 0.438 0.322 0.858
Br 0.436 0.184 0.381
Br 0.713 0.413 0.396
Br 0.181 0.412 0.396
Br 0.559 0.454 0.105
Br 0.817 0.705 0.135
Br 0.320 0.284 0.613
Br 0.304 0.679 0.116
Br 0.071 0.982 0.133
Br 0.072 0.780 0.646
Br 0.279 0.027 0.616
Br 0.832 0.030 0.610
Br 0.178 0.084 0.861
Br 0.932 0.645 0.374
Br 0.673 0.088 0.851
Br 0.916 0.841 0.883
Br 0.469 0.839 0.885
Br 0.447 0.681 0.392
Br 0.680 0.903 0.368
Br 0.187 0.884 0.365
Br 0.558 0.982 0.132
Br 0.808 0.222 0.127
Br 0.568 0.780 0.640
Br 0.289 0.188 0.109
O 0.504 0.555 0.509
O 0.244 0.800 0.991
O 0.497 0.065 0.505
O 0.239 0.309 0.987
K has 6 to 8 Br/O at 3.13–3.65 Å; Ca has 6 Br/O at 2.19–3.15 Å; Pb has 5 Br/O at 2.15–3.24 Å.
Volume 33.62 Å³/atom. Energy +7.8 meV/atom.

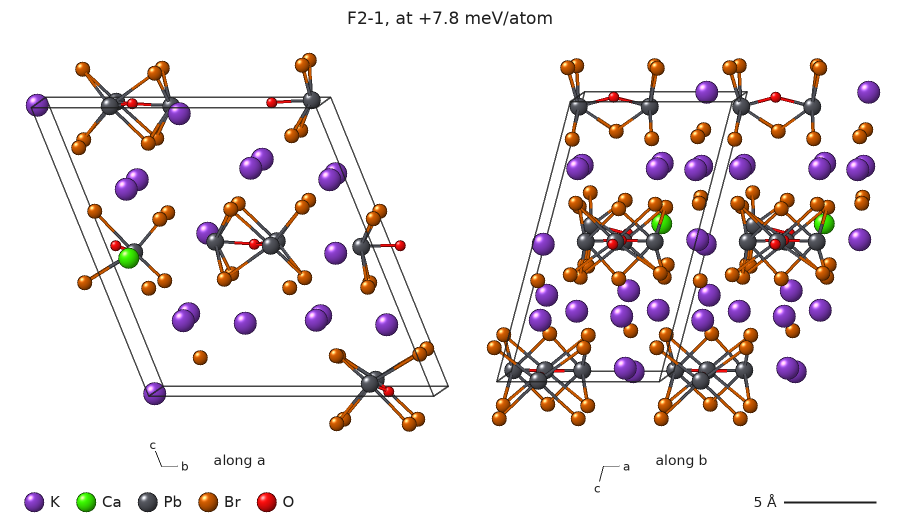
F2-1, at +7.8 meV/atom, seen along a (left) and along b (right), with its conventional cell outlined. The bonds of K and Ca are left out.

The special quasirandom structure of F2, relaxed:
P1; a 9.054, b 16.148, c 17.531, α 117.4, β 104.0, γ 90.0
K 0.916 0.802 0.316
K 0.633 0.571 0.739
K 0.519 0.260 0.997
K 0.790 0.884 0.533
K 0.010 0.252 0.955
K 0.008 0.593 0.476
K 0.621 0.055 0.248
K 0.891 0.802 0.751
K 0.616 0.057 0.757
K 0.382 0.800 0.752
K 0.754 0.005 0.002
K 0.494 0.614 0.475
K 0.202 0.365 0.487
K 0.758 0.365 0.473
K 0.997 0.763 0.005
K 0.002 0.083 0.506
Ca 0.872 0.334 0.250
Pb 0.304 0.395 0.178
Pb 0.881 0.329 0.753
Pb 0.378 0.334 0.753
Pb 0.724 0.533 0.035
Pb 0.502 0.106 0.491
Pb 0.237 0.576 0.038
Pb 0.222 0.893 0.533
Pb 0.122 0.061 0.254
Pb 0.397 0.723 0.259
Pb 0.269 0.114 0.038
Pb 0.419 0.765 0.005
Br 0.899 0.526 0.883
Br 0.217 0.698 0.374
Br 0.596 0.414 0.305
Br 0.194 0.422 0.336
Br 0.898 0.392 0.118
Br 0.590 0.837 0.640
Br 0.515 0.473 0.106
Br 0.013 0.663 0.138
Br 0.629 0.710 0.143
Br 0.081 0.813 0.624
Br 0.331 0.580 0.606
Br 0.794 0.583 0.599
Br 0.468 0.544 0.892
Br 0.671 0.300 0.862
Br 0.660 0.683 0.358
Br 0.206 0.317 0.863
Br 0.952 0.038 0.887
Br 0.439 0.203 0.384
Br 0.658 0.969 0.382
Br 0.234 0.972 0.374
Br 0.293 0.948 0.117
Br 0.597 0.341 0.634
Br 0.856 0.926 0.153
Br 0.038 0.170 0.156
Br 0.620 0.173 0.142
Br 0.066 0.332 0.635
Br 0.343 0.131 0.645
Br 0.794 0.117 0.645
Br 0.432 0.038 0.886
Br 0.693 0.786 0.879
Br 0.943 0.179 0.375
Br 0.180 0.750 0.858
O 0.946 0.408 0.397
O 0.278 0.257 0.064
O 0.012 0.915 0.482
O 0.258 0.706 0.040
K has 5 to 7 Br/O at 2.53–3.75 Å; Ca has 6 Br/O at 2.20–3.03 Å; Pb has 2 to 6 Br/O at 2.01–3.42 Å (uncounted ones from 3.09).
Volume 34.20 Å³/atom. Energy +124.8 meV/atom.

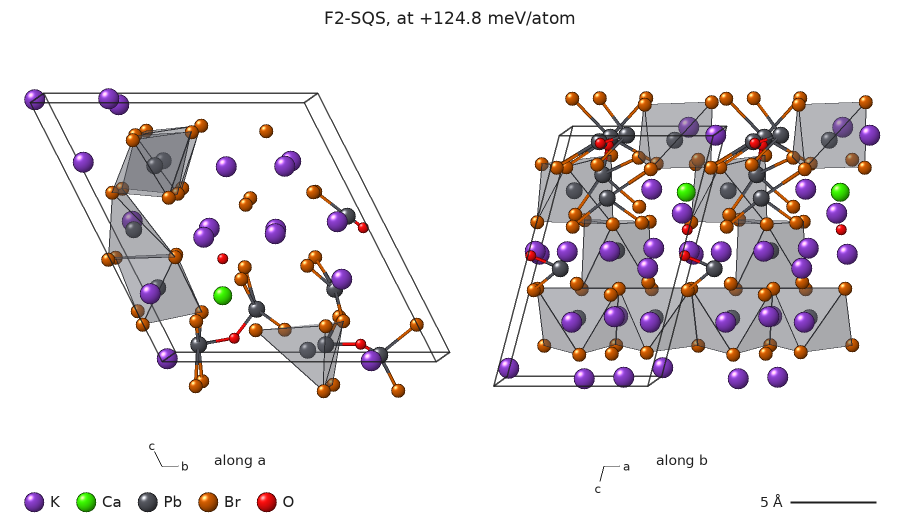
F2-SQS, at +124.8 meV/atom, seen along a (left) and along b (right), with its conventional cell outlined. Polyhedra are drawn round Pb where four to nine neighbours enclose it, and the bonds of K and Ca are left out.

## Framework F3

Framework F3 was taken from state S225. In its cell of 64 atoms, K, Ca and Pb share sites, which gives 365061060 arrangements. With the shared sites taken as alike it has space group P1, and 1 symmetry operations map the cell on itself. 1474 distinct ones were relaxed. A lattice cluster expansion proposed most of them, by importance sampling, but every energy is the potential's own. In 413 the atoms left the framework as they relaxed.

At 300 K, kT = 0.02585 eV. For F3, the 10 largest terms g exp(−ΔE/kT), with ΔE in eV for the cell of 64 atoms above its lowest ordering, and g the number of arrangements that an ordering stands for:
1 × exp(−0.0000/0.02585) = 1
1 × exp(−0.0065/0.02585) = 0.7768
1 × exp(−0.0256/0.02585) = 0.3715
88.69 × exp(−0.1506/0.02585) = 0.2618
0.8881 × exp(−0.0429/0.02585) = 0.1687
1 × exp(−0.0571/0.02585) = 0.1099
1 × exp(−0.0735/0.02585) = 0.05816
1 × exp(−0.0810/0.02585) = 0.04364
1 × exp(−0.0849/0.02585) = 0.03753
12.47 × exp(−0.1517/0.02585) = 0.03521
The other 1464 orderings add 0.174.
Z = 3.037, so F = −kT ln Z = -0.0287 eV for the cell, or -0.45 meV/atom. The mean ΔE is 0.0362 eV, so S = ln Z + ⟨ΔE⟩/kT = 1.111 + 1.402 = 2.513 k for the cell, against ln 365061060 = 19.716 k for a random arrangement.

At 900 K, kT = 0.07756 eV. For F3, the 10 largest terms g exp(−ΔE/kT), with ΔE in eV for the cell of 64 atoms above its lowest ordering, and g the number of arrangements that an ordering stands for:
88.69 × exp(−0.1506/0.07756) = 12.72
26.33 × exp(−0.1723/0.07756) = 2.856
137.5 × exp(−0.3050/0.07756) = 2.694
12.47 × exp(−0.1517/0.07756) = 1.763
28.09 × exp(−0.2152/0.07756) = 1.751
16.18 × exp(−0.1907/0.07756) = 1.385
4481 × exp(−0.6401/0.07756) = 1.166
1 × exp(−0.0000/0.07756) = 1
5.187 × exp(−0.1294/0.07756) = 0.9778
1 × exp(−0.0065/0.07756) = 0.9193
The other 1464 orderings add 16.93.
Z = 44.16, so F = −kT ln Z = -0.2938 eV for the cell, or -4.59 meV/atom. The mean ΔE is 0.2365 eV, so S = ln Z + ⟨ΔE⟩/kT = 3.788 + 3.050 = 6.838 k for the cell, against ln 365061060 = 19.716 k for a random arrangement.

For F3 against temperature: the mean energy and the free energy of the arrangements (meV/atom above the lowest state, without vibrations), their entropy and heat capacity (k per atom), the lowest ordering's share, and the Warren–Cowley parameters of nearest shared sites (K-Ca, K-Pb, Ca-Pb), which are negative where unlike neighbours are commoner than by chance. Where the atoms' sizes differ much, that shell can miss the longer bonds, and since the parameters are normalised by the overall composition they can then pass their usual bounds. An ordering's symmetry copies count as arrangements here. A random arrangement's entropy is 0.308 k per atom.
100 K: E +10.0, F +9.9, S 0.012, C 0.008, lowest 65%, α 1.00 0.51 -8.50
200 K: E +10.1, F +9.8, S 0.021, C 0.024, lowest 48%, α 1.00 0.50 -8.48; 4.8% rests on samples worth 2 independent ones
300 K: E +10.5, F +9.5, S 0.039, C 0.068, lowest 33%, α 0.97 0.49 -8.15; 21% rests on samples worth 4 independent ones
450 K: E +11.4, F +8.8, S 0.068, C 0.062, lowest 15%, α 0.90 0.48 -7.23; 54% rests on samples worth 4 independent ones
600 K: E +12.1, F +7.8, S 0.083, C 0.047, lowest 7.0%, α 0.83 0.47 -6.57; 73% rests on samples worth 4 independent ones
750 K: E +12.8, F +6.7, S 0.094, C 0.058, lowest 3.8%, α 0.80 0.47 -6.13; 82% rests on samples worth 5 independent ones
900 K: E +13.7, F +5.4, S 0.107, C 0.080, lowest 2.3%, α 0.77 0.47 -5.76; 87% rests on samples worth 8 independent ones
1050 K: E +14.8, F +3.9, S 0.121, C 0.099, lowest 1.4%, α 0.73 0.45 -5.42; 91% rests on samples worth 12 independent ones
1200 K: E +16.2, F +2.3, S 0.135, C 0.109, lowest 0.8%, α 0.69 0.42 -5.09; 93% rests on samples worth 18 independent ones
1500 K: E +19.1, F -1.6, S 0.159, C 0.111, lowest 0.3%, α 0.60 0.34 -4.46; 96% rests on samples worth 34 independent ones
1800 K: E +21.9, F -5.9, S 0.179, C 0.107, lowest 0.1%, α 0.52 0.26 -3.89; 98% rests on samples worth 47 independent ones

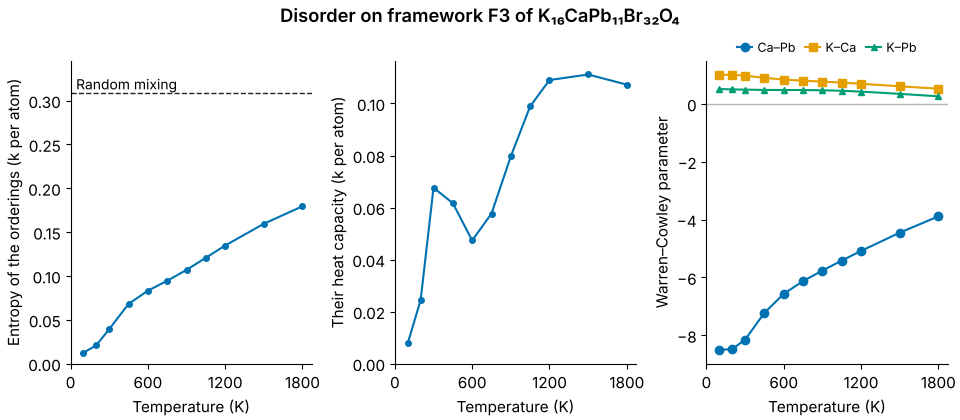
The orderings of framework F3 in equilibrium, without vibrations. Their entropy is 0.039 k per atom at 300 K and 0.107 at 900 K, against 0.308 for random mixing. A negative Warren–Cowley parameter means that unlike neighbours are commoner than by chance.

The lowest ordering of F3:
P1; a 8.284, b 16.214, c 16.259, α 81.5, β 78.0, γ 78.1
K 0.748 0.104 0.915
K 0.201 0.114 0.524
K 0.820 0.570 0.827
K 0.412 0.414 0.879
K 0.808 0.798 0.603
K 0.193 0.499 0.144
K 0.816 0.035 0.413
K 0.020 0.535 0.560
K 0.225 0.898 0.721
K 0.679 0.653 0.093
K 0.397 0.186 0.194
K 0.695 0.833 0.860
K 0.227 0.696 0.926
K 0.678 0.077 0.657
K 0.366 0.861 0.439
K 0.832 0.394 0.071
Ca 0.215 0.969 0.977
Pb 0.840 0.908 0.149
Pb 0.268 0.363 0.382
Pb 0.860 0.674 0.310
Pb 0.173 0.188 0.866
Pb 0.362 0.617 0.638
Pb 0.725 0.335 0.357
Pb 0.259 0.910 0.192
Pb 0.485 0.391 0.572
Pb 0.479 0.557 0.412
Pb 0.014 0.127 0.098
Pb 0.841 0.299 0.685
Br 0.969 0.900 0.925
Br 0.822 0.443 0.465
Br 0.788 0.524 0.244
Br 0.445 0.029 0.066
Br 0.499 0.376 0.220
Br 0.709 0.051 0.236
Br 0.439 0.003 0.820
Br 0.539 0.239 0.771
Br 0.521 0.734 0.761
Br 0.880 0.327 0.847
Br 0.484 0.196 0.392
Br 0.952 0.846 0.315
Br 0.003 0.119 0.730
Br 0.185 0.482 0.734
Br 0.201 0.033 0.313
Br 0.183 0.555 0.336
Br 0.059 0.313 0.227
Br 0.548 0.765 0.265
Br 0.026 0.732 0.758
Br 0.668 0.487 0.696
Br 0.662 0.684 0.500
Br 0.219 0.274 0.001
Br 0.019 0.711 0.135
Br 0.186 0.313 0.580
Br 0.415 0.805 0.022
Br 0.823 0.210 0.511
Br 0.167 0.709 0.505
Br 0.708 0.226 0.054
Br 0.021 0.544 0.979
Br 0.515 0.962 0.559
Br 0.013 0.952 0.568
Br 0.521 0.537 0.992
O 0.377 0.524 0.546
O 0.066 0.100 0.966
O 0.474 0.408 0.428
O 0.067 0.966 0.113
K has 5 to 8 Br/O at 2.89–3.80 Å (uncounted ones from 3.84); Ca has 6 Br/O at 2.23–3.00 Å; Pb has 3 to 7 Br/O at 2.17–3.40 Å (uncounted ones from 3.29).
Volume 32.47 Å³/atom. Energy +10.0 meV/atom.

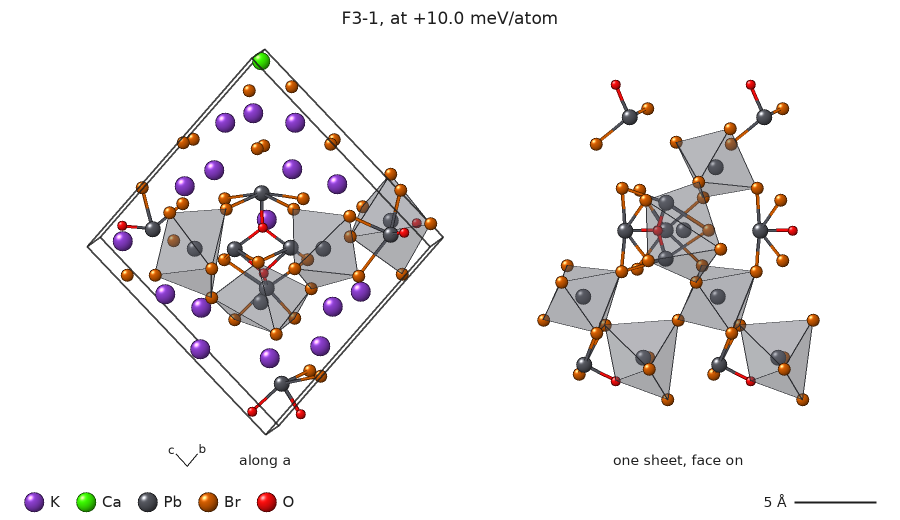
F3-1, at +10.0 meV/atom, seen along a (left) and as one sheet, face on (right), with its conventional cell outlined. Polyhedra are drawn round Pb where four to nine neighbours enclose it, and the bonds of K and Ca are left out.

The special quasirandom structure of F3, relaxed:
P1; a 8.305, b 16.160, c 16.751, α 91.5, β 100.8, γ 102.9
K 0.728 0.328 0.612
K 0.272 0.352 0.306
K 0.956 0.837 0.806
K 0.218 0.369 0.650
K 0.964 0.591 0.627
K 0.870 0.442 0.432
K 0.139 0.105 0.851
K 0.329 0.614 0.180
K 0.182 0.382 0.952
K 0.839 0.719 0.071
K 0.624 0.172 0.794
K 0.528 0.885 0.170
K 0.515 0.646 0.712
K 0.125 0.931 0.331
K 0.271 0.646 0.914
K 0.758 0.453 0.160
Ca 0.764 0.965 0.931
Pb 0.079 0.160 0.109
Pb 0.005 0.672 0.396
Pb 0.508 0.177 0.062
Pb 0.191 0.965 0.024
Pb 0.694 0.475 0.897
Pb 0.639 0.810 0.421
Pb 0.338 0.857 0.619
Pb 0.291 0.150 0.478
Pb 0.578 0.601 0.446
Pb 0.813 0.172 0.339
Pb 0.831 0.007 0.615
Br 0.874 0.967 0.107
Br 0.556 0.493 0.590
Br 0.103 0.292 0.458
Br 0.467 0.030 0.932
Br 0.923 0.179 0.683
Br 0.891 0.174 0.950
Br 0.222 0.756 0.059
Br 0.231 0.750 0.742
Br 0.324 0.788 0.302
Br 0.693 0.805 0.619
Br 0.845 0.373 0.807
Br 0.363 0.315 0.130
Br 0.639 0.785 0.913
Br 0.025 0.835 0.492
Br 0.451 0.276 0.913
Br 0.582 0.263 0.416
Br 0.385 0.211 0.644
Br 0.869 0.285 0.213
Br 0.772 0.776 0.267
Br 0.285 0.678 0.532
Br 0.100 0.523 0.307
Br 0.155 0.980 0.694
Br 0.134 0.129 0.294
Br 0.861 0.618 0.823
Br 0.520 0.072 0.221
Br 0.349 0.494 0.809
Br 0.574 0.510 0.292
Br 0.651 0.977 0.756
Br 0.935 0.040 0.455
Br 0.999 0.510 0.032
Br 0.529 0.554 0.041
Br 0.461 0.998 0.497
O 0.840 0.603 0.469
O 0.015 0.963 0.919
O 0.981 0.438 0.586
O 0.245 0.110 0.045
K has 4 to 7 Br/O at 2.55–3.75 Å (uncounted ones from 3.20); Ca has 5 Br/O at 2.14–2.93 Å; Pb has 3 to 7 Br/O at 2.07–3.34 Å (uncounted ones from 3.21).
Volume 33.55 Å³/atom. Energy +104.1 meV/atom.

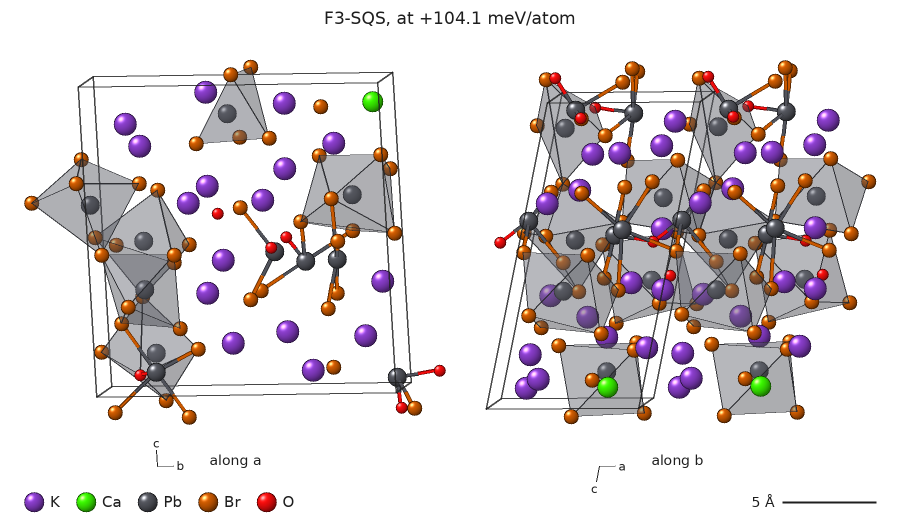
F3-SQS, at +104.1 meV/atom, seen along a (left) and along b (right), with its conventional cell outlined. Polyhedra are drawn round Pb where four to nine neighbours enclose it, and the bonds of K and Ca are left out.

## Framework F4

Framework F4 was taken from state S4031. In its cell of 64 atoms, Ca and Pb share sites, which gives 12 arrangements. With the shared sites taken as alike it has space group P1, and 1 symmetry operations map the cell on itself. Symmetry leaves 12 distinct ones, and all were relaxed. In 1 the atoms left the framework as they relaxed.

At 300 K, kT = 0.02585 eV. For F4, the 10 largest terms g exp(−ΔE/kT), with ΔE in eV for the cell of 64 atoms above its lowest ordering, and g the number of arrangements that an ordering stands for:
1 × exp(−0.0000/0.02585) = 1
1 × exp(−0.0301/0.02585) = 0.3124
1 × exp(−0.0747/0.02585) = 0.05563
1 × exp(−0.2060/0.02585) = 0.000346
1 × exp(−0.2129/0.02585) = 0.0002655
1 × exp(−0.2493/0.02585) = 6.491e-05
1 × exp(−0.2556/0.02585) = 5.08e-05
1 × exp(−0.6444/0.02585) = 1.497e-11
1 × exp(−0.8644/0.02585) = 3.005e-15
1 × exp(−1.1172/0.02585) = 1.707e-19
The other 2 orderings add 0.
Z = 1.369, so F = −kT ln Z = -0.0081 eV for the cell, or -0.13 meV/atom. The mean ΔE is 0.0100 eV, so S = ln Z + ⟨ΔE⟩/kT = 0.314 + 0.387 = 0.701 k for the cell, against ln 12 = 2.485 k for a random arrangement.

At 900 K, kT = 0.07756 eV. For F4, the 10 largest terms g exp(−ΔE/kT), with ΔE in eV for the cell of 64 atoms above its lowest ordering, and g the number of arrangements that an ordering stands for:
1 × exp(−0.0000/0.07756) = 1
1 × exp(−0.0301/0.07756) = 0.6785
1 × exp(−0.0747/0.07756) = 0.3817
1 × exp(−0.2060/0.07756) = 0.0702
1 × exp(−0.2129/0.07756) = 0.06427
1 × exp(−0.2493/0.07756) = 0.04019
1 × exp(−0.2556/0.07756) = 0.03704
1 × exp(−0.6444/0.07756) = 0.0002465
1 × exp(−0.8644/0.07756) = 1.443e-05
1 × exp(−1.1172/0.07756) = 5.547e-07
The other 2 orderings add 6.467e-07.
Z = 2.272, so F = −kT ln Z = -0.0637 eV for the cell, or -0.99 meV/atom. The mean ΔE is 0.0426 eV, so S = ln Z + ⟨ΔE⟩/kT = 0.821 + 0.549 = 1.370 k for the cell, against ln 12 = 2.485 k for a random arrangement.

For F4 against temperature: the mean energy and the free energy of the arrangements (meV/atom above the lowest state, without vibrations), their entropy and heat capacity (k per atom), the lowest ordering's share, and the Warren–Cowley parameters of nearest shared sites (Ca-Pb), which are negative where unlike neighbours are commoner than by chance. Where the atoms' sizes differ much, that shell can miss the longer bonds, and since the parameters are normalised by the overall composition they can then pass their usual bounds. An ordering's symmetry copies count as arrangements here. A random arrangement's entropy is 0.039 k per atom.
100 K: E +215.0, F +214.9, S 0.002, C 0.006, lowest 97%, α 1.00
200 K: E +215.0, F +214.9, S 0.007, C 0.009, lowest 84%, α 1.00
300 K: E +215.1, F +214.8, S 0.011, C 0.008, lowest 73%, α 1.00
450 K: E +215.2, F +214.7, S 0.014, C 0.009, lowest 62%, α 1.00
600 K: E +215.3, F +214.4, S 0.017, C 0.010, lowest 54%, α 0.99
750 K: E +215.5, F +214.2, S 0.019, C 0.011, lowest 49%, α 0.97; 1.0% has left the framework
900 K: E +215.6, F +213.9, S 0.021, C 0.011, lowest 44%, α 0.94; 1.8% has left the framework
1050 K: E +215.7, F +213.7, S 0.023, C 0.010, lowest 40%, α 0.92; 2.6% has left the framework
1200 K: E +215.9, F +213.4, S 0.024, C 0.010, lowest 37%, α 0.89; 3.4% has left the framework
1500 K: E +216.1, F +212.7, S 0.026, C 0.008, lowest 33%, α 0.83; 4.8% has left the framework
1800 K: E +216.3, F +212.0, S 0.028, C 0.007, lowest 30%, α 0.79; 5.9% has left the framework

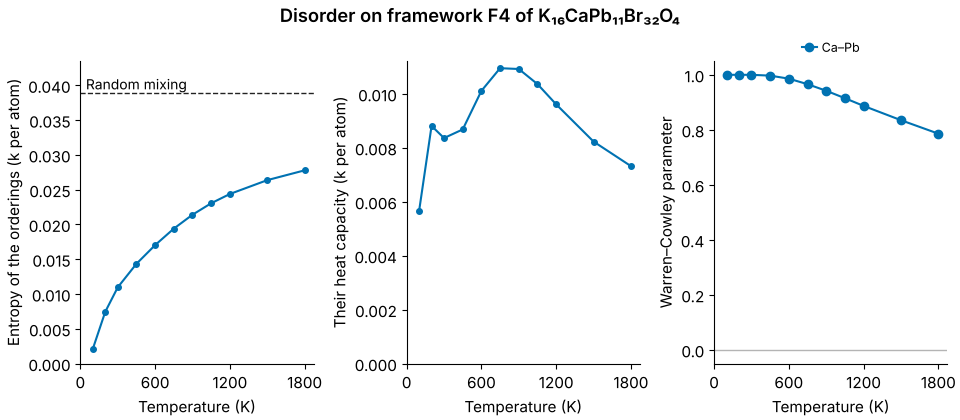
The orderings of framework F4 in equilibrium, without vibrations. Their entropy is 0.011 k per atom at 300 K and 0.021 at 900 K, against 0.039 for random mixing. A negative Warren–Cowley parameter means that unlike neighbours are commoner than by chance.

The lowest ordering of F4:
P1; a 9.303, b 12.711, c 18.541, α 88.7, β 88.0, γ 89.4
K 0.179 0.253 0.146
K 0.235 0.752 0.875
K 0.812 0.751 0.886
K 0.760 0.254 0.116
K 0.779 0.252 0.878
K 0.788 0.782 0.615
K 0.112 0.183 0.460
K 0.713 0.742 0.142
K 0.807 0.252 0.332
K 0.305 0.271 0.632
K 0.246 0.258 0.878
K 0.229 0.772 0.589
K 0.783 0.264 0.599
K 0.219 0.797 0.385
K 0.807 0.757 0.395
K 0.199 0.754 0.100
Ca 0.524 0.518 0.762
Pb 0.489 0.494 0.998
Pb 0.035 0.518 0.242
Pb 0.656 0.067 0.481
Pb 0.543 0.524 0.494
Pb 0.966 0.027 0.212
Pb 0.034 0.491 0.700
Pb 0.483 0.995 0.755
Pb 0.354 0.512 0.272
Pb 0.459 0.009 0.234
Pb 0.494 0.999 0.991
Pb 0.153 0.006 0.713
Br 0.337 0.535 0.643
Br 0.007 0.254 0.997
Br 0.739 0.525 0.647
Br 0.023 0.732 0.735
Br 0.294 0.032 0.573
Br 0.529 0.754 0.760
Br 0.498 0.762 0.995
Br 0.260 0.003 0.886
Br 0.498 0.292 0.490
Br 0.953 0.933 0.492
Br 0.052 0.404 0.559
Br 0.732 0.514 0.371
Br 0.274 0.506 0.853
Br 0.727 0.506 0.872
Br 0.685 0.501 0.106
Br 0.935 0.858 0.021
Br 0.709 0.025 0.647
Br 0.248 0.498 0.104
Br 0.210 0.031 0.330
Br 0.018 0.271 0.746
Br 0.715 0.985 0.326
Br 0.533 0.765 0.501
Br 0.497 0.228 0.232
Br 0.528 0.285 0.756
Br 0.261 0.009 0.108
Br 0.499 0.261 0.995
Br 0.425 0.749 0.242
Br 0.695 0.998 0.111
Br 0.713 0.003 0.872
Br 0.985 0.748 0.248
Br 0.282 0.558 0.425
Br 0.149 0.330 0.318
O 0.839 0.153 0.475
O 0.009 0.793 0.498
O 0.936 0.183 0.209
O 0.044 0.759 0.976
K has 6 or 7 Br/O at 2.54–3.74 Å; Ca has 6 Br at 2.83–3.00 Å; Pb has 1 to 6 Br/O at 2.00–3.39 Å (uncounted ones from 3.09); Br–O contacts of 1.82–1.84 Å.
Volume 34.22 Å³/atom. Energy +214.9 meV/atom.

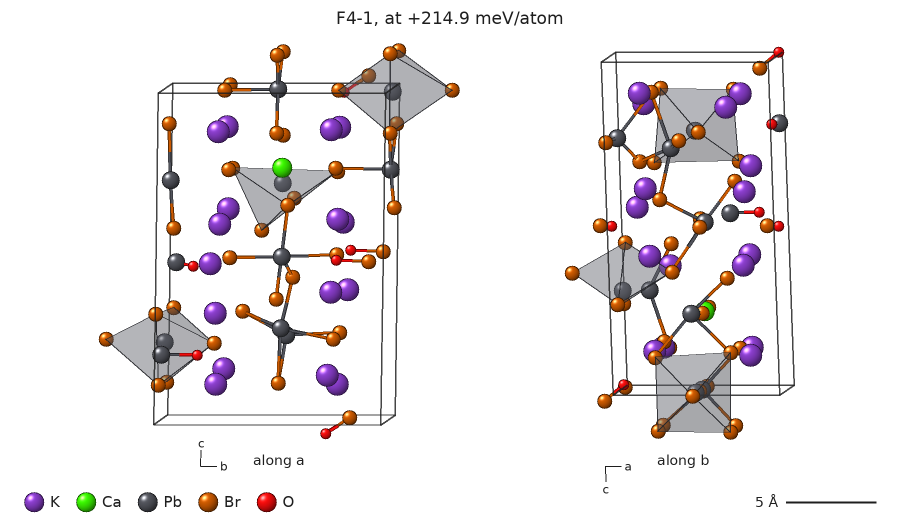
F4-1, at +214.9 meV/atom, seen along a (left) and along b (right), with its conventional cell outlined. Polyhedra are drawn round Pb where four to nine neighbours enclose it, and the bonds of K and Ca are left out.

The special quasirandom structure of F4, relaxed:
P1; a 9.402, b 12.721, c 18.510, α 89.4, β 86.6, γ 89.9
K 0.179 0.254 0.150
K 0.240 0.753 0.870
K 0.817 0.754 0.882
K 0.761 0.260 0.120
K 0.785 0.254 0.882
K 0.806 0.783 0.616
K 0.112 0.170 0.458
K 0.699 0.748 0.133
K 0.805 0.255 0.337
K 0.317 0.262 0.634
K 0.249 0.257 0.879
K 0.224 0.766 0.571
K 0.793 0.261 0.596
K 0.174 0.785 0.367
K 0.786 0.761 0.391
K 0.188 0.754 0.096
Ca 0.548 0.527 0.502
Pb 0.535 0.517 0.764
Pb 0.480 0.494 0.005
Pb 0.018 0.515 0.253
Pb 0.655 0.065 0.482
Pb 0.957 0.029 0.211
Pb 0.040 0.487 0.686
Pb 0.495 0.997 0.756
Pb 0.334 0.517 0.284
Pb 0.455 0.010 0.231
Pb 0.492 0.001 0.991
Pb 0.168 0.004 0.718
Br 0.348 0.530 0.639
Br 0.010 0.259 0.000
Br 0.748 0.521 0.627
Br 0.036 0.727 0.730
Br 0.288 0.026 0.571
Br 0.544 0.760 0.762
Br 0.493 0.765 0.992
Br 0.262 0.004 0.888
Br 0.517 0.303 0.497
Br 0.944 0.933 0.485
Br 0.074 0.387 0.552
Br 0.774 0.513 0.394
Br 0.275 0.505 0.854
Br 0.728 0.507 0.885
Br 0.671 0.503 0.110
Br 0.937 0.862 0.016
Br 0.716 0.025 0.646
Br 0.238 0.500 0.115
Br 0.201 0.025 0.325
Br 0.025 0.276 0.746
Br 0.702 0.987 0.325
Br 0.552 0.753 0.518
Br 0.493 0.229 0.234
Br 0.536 0.275 0.759
Br 0.258 0.010 0.107
Br 0.496 0.263 0.998
Br 0.413 0.754 0.236
Br 0.695 0.005 0.106
Br 0.717 0.006 0.871
Br 0.957 0.745 0.238
Br 0.290 0.576 0.437
Br 0.150 0.330 0.322
O 0.838 0.148 0.473
O 0.998 0.795 0.490
O 0.932 0.186 0.212
O 0.043 0.760 0.970
K has 6 or 7 Br/O at 2.54–3.80 Å; Ca has 6 Br at 2.84–3.06 Å; Pb has 1 to 6 Br/O at 2.00–3.37 Å (uncounted ones from 3.07); Br–O contacts of 1.82–1.84 Å.
Volume 34.53 Å³/atom. Energy +218.2 meV/atom.

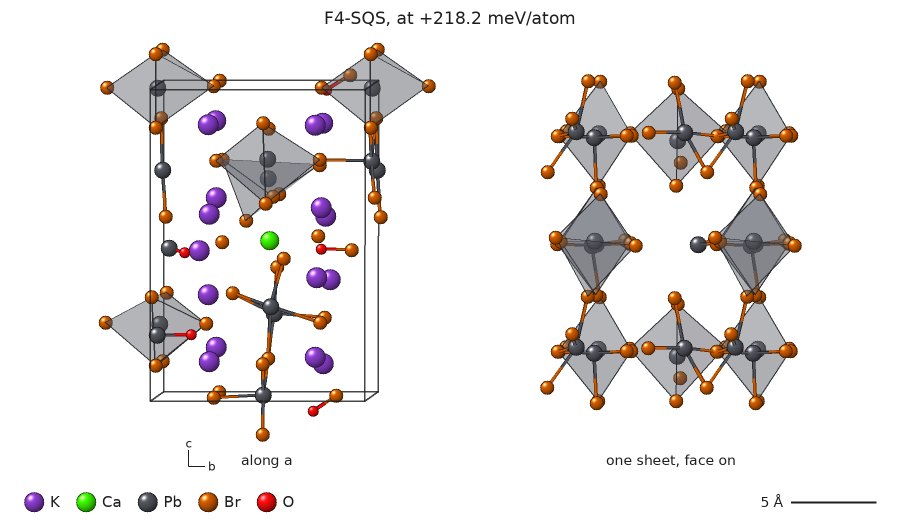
F4-SQS, at +218.2 meV/atom, seen along a (left) and as one sheet, face on (right), with its conventional cell outlined. Polyhedra are drawn round Pb where four to nine neighbours enclose it, and the bonds of K and Ca are left out.

## Competing phases

238 phases of these elements were relaxed in the same potential. They are known or predicted structures, some with an element swapped. The lowest mixture of them with the composition K16CaPb11Br32O4, by shares of the atoms, with formation energies in eV per atom:
0.4062 of KBr (Fm-3m), -1.9977
0.1250 of KPb2Br5 (P21/c), -1.2020
0.3594 of Pb9Br10O4 (P4/n), -1.0413
0.1094 of K2CaBr4 (Pbam), -2.1627
The mixture's formation energy is -1.5726 and that of the lowest state of K16CaPb11Br32O4 is -1.5338 eV per atom, so the crystal lies 38.7 meV/atom above the mixture at 0 K, without zero-point energy. At 0 K in this potential, K16CaPb11Br32O4 is unstable against decomposition into KBr, KPb2Br5, Pb9Br10O4 and K2CaBr4. A competing phase that the list lacks would raise that height.

Other phases, with the space group that each started in, its formation energy in eV per atom and its height in meV per atom above that mixture's plane, which isn't unique, as the mixture has fewer phases than elements:
Pb (Fm-3m) 0.000, 0
KPb2Br5 (I4/mcm) -1.201, +1
KCaBr3 (Cmcm) -2.227, +1
Pb3Br2O2 (Pnma) -1.107, +2
Pb (P63/mmc) 0.005, +5
KPbBr3 (Pnma) -1.356, +5
K6CaBr8 (Fm-3m) -2.070, +5
K2PbBr4 (Pbam) -1.537, +6
KCaBr3 (Pnma) -2.221, +8
Pb (P63/mmc) 0.009, +9
KPbBr3 (Cmcm) -1.349, +12
K4CaBr6 (R-3c) -2.090, +12
PbBr2 (Pnma) -0.918, +18
CaPb2Br2O2 (C2/m) -1.707, +21
PbBr2 (C2/c) -0.914, +23
PbBr2 (P63/m) -0.913, +24
Pb4Br6O (P63mc) -0.967, +24
Pb2Br2O (Ibam) -1.032, +25
K4PbBr6 (R-3c) -1.682, +27
KBr (P63/mmc) -1.970, +27
K2PbBr4 (Cmmm) -1.514, +29
K2Ca3Br8 (C2/m) -2.234, +30
Pb13Br6O10 (C2/c) -1.109, +35
CaPb2Br6 (C2/m) -1.376, +43
K2Pb3Br8 (C2/m) -1.219, +44
KBr (Pm-3m) -1.948, +49
CaBr2 (C2/m) -2.331, +51
CaBr2 (P-3m1) -2.330, +53
KPbBr3 (P21/m) -1.307, +54
Ca2PbBr6 (C2/m) -1.846, +55
CaBr2 (Pnnm) -2.327, +56
PbBr2 (R-3m) -0.881, +56
CaPb3Br8 (R-3m) -1.241, +57
CaPbBr4 (P2/m) -1.601, +59
Ca5PbBr12 (C2/m) -2.082, +60
CaBr2 (P42/mnm) -2.322, +61
Ca4Br6O (P63mc) -2.506, +62
Ca3PbBr8 (P63mc) -1.958, +63
CaPb5Br12 (C2/m) -1.113, +65
Ca3Pb5Br16 (Cm) -1.412, +67
K2CaBr4 (I4/mmm) -2.087, +76
KCaBr3 (P4mm) -2.151, +78
Ca2Br2O (Ibam) -2.672, +120
PbO (Pbcm) -1.102, +136
PbO (P4/nmm) -1.102, +136
PbO (Pca21) -1.099, +138
CaO (Fm-3m) -3.267, +139
PbO (Pbcm) -1.098, +139
Ca3Br2O2 (C2/m) -2.789, +178
KPb12 (I4/mmm) -0.008, +192
Ca5PbO6 (C2/m) -2.846, +198
CaO (Cmcm) -3.207, +199
Ca4PbO5 (I4/m) -2.763, +209
CaPbO2 (R-3) -2.108, +214
Ca6PbO8 (Fm-3m) -2.825, +230
K2Pb17 (R-3m) -0.025, +247
K6Br5 (C2/m) -1.773, +279
Ca2PbO4 (Pbam) -2.368, +285
Pb5O6 (P21/c) -1.023, +327
K5Pb24 (I-43m) -0.110, +337
K2PbBr6 (P21/c) -1.160, +352
Pb3O4 (P42/mbc) -1.050, +364
Pb3O4 (Pbam) -1.050, +364
CaPb8 (I4/mmm) -0.111, +370
K6Br4O (R-3c) -1.775, +374
CaPb7 (Fm-3m) -0.166, +376
Pb3O4 (Pbam) -1.021, +393
K4Br3 (R-3m) -1.682, +400
CaPbO3 (R-3) -1.947, +405
KPb4 (I4/m) -0.106, +412
PbBr3 (C2/m) -0.636, +417
CaPbO3 (Pnma) -1.931, +422
K3Br5 (P1) -1.418, +431
K3Pb11 (Immm) -0.121, +434
K2Pb2O3 (I213) -1.347, +454
CaPbO3 (Imma) -1.882, +471
Pb2O3 (P21/c) -1.003, +482
CaBrO (C2/m) -2.250, +489
Ca2Pb3O8 (C2/m) -1.688, +502
Pb2O3 (P21/m) -0.981, +504
K2Pb2O3 (R-3m) -1.294, +507
KPb3 (P63/mmc) -0.137, +510
K2Pb4O7 (P-1) -1.216, +515
KPb3 (R-3m) -0.131, +517
KBr2 (C2/m) -1.282, +518
CaPb5 (Cmmm) -0.202, +521
Ca2Pb3O8 (P63mc) -1.652, +538
KPb3 (Pm-3m) -0.087, +561
K3Br2 (R-3m) -1.554, +562
K2CaPbO4 (P2/m) -1.865, +562
KPbO2 (P-1) -1.322, +563
K4Br3O2 (C2/c) -1.597, +573
CaPb2O5 (P-1) -1.516, +573
K4Br2O (I4/mmm) -1.648, +588
K4Pb9 (P21/m) -0.179, +618
Ca2Br3O2 (C2/m) -1.913, +635
CaBr4 (P-1) -1.355, +637
Pb3O5 (Cmce) -0.904, +642
KPb2 (P63/mmc) -0.211, +652
K2PbO2 (P-1) -1.371, +655
PbBr4 (P-1) -0.467, +657
CaBr2O (Cm) -1.748, +658
K2Pb3O7 (Pnma) -1.203, +672
KPb2 (Imma) -0.190, +673
K7Br3O2 (I4/mmm) -1.590, +685
KBr3 (Pnma) -1.006, +695
K6Br3O (R-3c) -1.520, +703
KPb4O8 (Cm) -1.015, +707
K2PbO3 (P63/mcm) -1.381, +720
KPb6O12 (I4/m) -0.979, +720
K10Br4O3 (I4/mmm) -1.566, +725
KPb2O4 (Fd-3m) -1.059, +725
CaPb3 (Pm-3m) -0.358, +726
CaPb3 (P4/mmm) -0.358, +726
K2PbO3 (Pnma) -1.363, +738
K2PbO3 (Cmc21) -1.361, +740
CaPb3 (R-3m) -0.335, +749
PbO2 (Pbcn) -0.898, +752
PbO2 (P42/mnm) -0.896, +753
K12Br5O3 (P-62m) -1.507, +769
K6Pb2O5 (P-1) -1.362, +785
K4Pb3O8 (R-3m) -1.223, +787
K3BrO (Pnma) -1.508, +822
K3BrO (Pm-3m) -1.507, +823
K4PbO4 (P-1) -1.413, +838
K4PbO3 (Pbca) -1.348, +875
CaO2 (C2/c) -2.219, +876
CaO2 (C2/c) -2.214, +881
KBr4 (P1) -0.758, +884
K3BrO (P63/mmc) -1.433, +897
K4PbO4 (Cmcm) -1.349, +902
Ca3Pb7 (C2/m) -0.387, +914
CaO2 (Cmcm) -2.151, +944
CaO2 (I4/mmm) -2.136, +959
K8Br2O3 (C2/m) -1.388, +993
KPb (I41/acd) -0.294, +1002
K4CaPb6 (P63/mmc) -0.326, +1010
K10CaPb12 (I-43m) -0.302, +1013
K6PbO5 (Cmcm) -1.313, +1013
K12Br3O4 (Im-3m) -1.348, +1031
CaPb2 (C2/m) -0.405, +1041
PbBr2O2 (C2/m) -0.503, +1049
CaBrO2 (C2/m) -1.604, +1068
K5BrO2 (Cmcm) -1.326, +1087
KBr7 (Cmcm) -0.463, +1090
CaPb2 (R-3m) -0.353, +1093
CaPb2 (P63mc) -0.343, +1103
CaPb2 (R-3m) -0.340, +1106
K6CaO4 (P63mc) -1.544, +1163
Ca3Pb5 (Cmcm) -0.463, +1164
K4BrO (C2/c) -1.205, +1168
K6BrO3 (P21/m) -1.259, +1178
Ca2Pb3 (P4/m) -0.482, +1253
Ca2Pb3 (P4/mbm) -0.474, +1261
K6BrO2 (C2/m) -1.158, +1275
KO (Cmce) -1.216, +1316
KO (Immm) -1.215, +1317
KO (P-62m) -1.196, +1336
Ca3Pb4 (R-3) -0.492, +1366
K2O (Fm-3m) -1.182, +1370
K2O (Pbca) -1.182, +1370
K2O (Immm) -1.182, +1370
Ca3PbO (Pm-3m) -1.722, +1375
K5BrO (C2/c) -1.003, +1402
Br2 (Cmce) 0.000, +1405
Br2 (Fddd) 0.056, +1461
Ca5Pb6 (C2/m) -0.508, +1464
K7BrO12 (R-3) -0.977, +1485
K2O3 (I-43d) -0.999, +1522
K6BrO (C2/m) -0.864, +1564
CaPb (P4/mmm) -0.594, +1574
CaPb (Cmcm) -0.590, +1578
KBrO3 (R3m) -0.698, +1585
CaPb (P4/mmm) -0.580, +1588
K2Pb (Fd-3m) -0.133, +1594
KO2 (Immm) -0.906, +1608
KO2 (C2/m) -0.903, +1610
KO2 (I4/mmm) -0.903, +1610
KO2 (P21/c) -0.894, +1619
Br2 (Immm) 0.234, +1639
Ca5Pb3Br (C2/m) -0.920, +1646
CaBr2O6 (Cc) -0.740, +1704
CaBr2O6 (Fdd2) -0.735, +1709
K3O (P-1) -0.850, +1712
CaBr2O6 (C2/c) -0.720, +1723
K5Pb2 (R-3m) -0.116, +1734
K3O (P63/mcm) -0.826, +1736
K8Pb3 (R-3m) -0.119, +1764
K4BrO12 (Im-3) -0.661, +1778
Ca5Pb4 (Pnma) -0.624, +1786
Ca6Pb5 (Immm) -0.574, +1792
Ca9Pb3O2 (P-3m1) -1.341, +1801
Br2O (P-1) 0.070, +1832
K3Pb (Fm-3m) -0.104, +1838
KO3 (I4/mcm) -0.628, +1876
KO3 (Imm2) -0.613, +1891
K7Pb2 (P-3m1) -0.080, +1934
K15Pb4 (I-43d) -0.106, +1939
K9O2 (P21/m) -0.622, +1947
KO4 (Immm) -0.486, +2012
Ca6Pb2O (Fm-3m) -1.132, +2034
K2O9 (P21/c) -0.427, +2069
Ca5Pb3 (P63/mcm) -0.629, +2082
Ca5Pb3 (P63mc) -0.628, +2082
Ca5Pb3 (I4/mcm) -0.628, +2083
K6O (P63/m) -0.488, +2085
K13O2 (P-1) -0.443, +2131
K7O (P-6m2) -0.414, +2162
Br2 (Pm-3m) 0.758, +2163
K13Pb2 (P-1) -0.047, +2198
Ca2Pb (Pnma) -0.644, +2248
KO8 (P1) -0.234, +2254
Ca2Pb (Fm-3m) -0.626, +2265
KO8 (Cm) -0.214, +2273
KO8 (C2) -0.200, +2288
O2 (C2/m) 0.000, +2474
O2 (C2/m) 0.000, +2475
O2 (P41212) 0.000, +2475
K (Fm-3m) 0.000, +2590
K (R-3m) 0.001, +2591
K (P63/mmc) 0.001, +2592
K (Im-3m) 0.003, +2593
Ca5Pb2 (Cccm) -0.497, +2601
Ca3Pb (Pm-3m) -0.416, +2837
Ca3Pb (P63/mmc) -0.403, +2850
Ca (Fm-3m) 0.000, +4337
Ca (P63/mmc) 0.002, +4340
Ca (Im-3m) 0.017, +4354

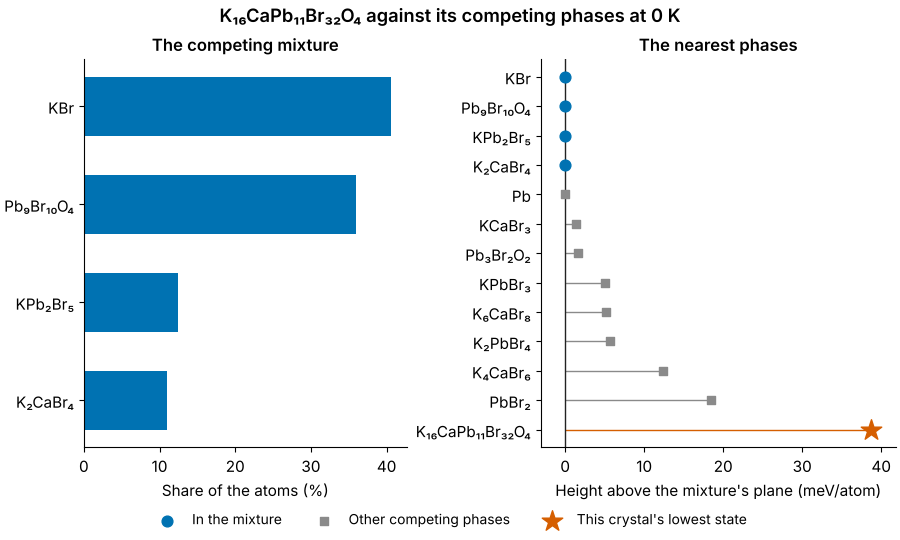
At 0 K the lowest state of K16CaPb11Br32O4 lies 38.7 meV/atom above the lowest mixture of the competing phases that were tried, which by shares of the atoms is 41% KBr, 36% Pb9Br10O4, 12% KPb2Br5 and 11% K2CaBr4. On the right, the lowest form of each nearby phase is set against a plane through the mixture's energies. With fewer phases than elements that plane isn't unique, so the other phases' heights depend on its choice.

## The polymorphs against temperature

A polymorph is one ordered structure, or one framework with all its orderings, and states of nearly the same structure count as one. Its free energy is its static energy, with the free energy of its own orderings if it has any, plus harmonic vibrations, which for a framework are interpolated between those of up to three orderings. The symmetry copies of a framework's lowest ordering don't count as entropy in it, though some may remain where its symmetry wasn't found. Polymorphs don't mix: at each temperature the crystal takes the one of lowest free energy. The harmonic estimate flatters floppy frameworks, above all when hot, and knows nothing of melting. Orderings are worked out for only a few frameworks at most, so any other polymorph has no entropy of mixing, and its free energy is an upper bound.

The polymorphs in order of free energy at 300 K, with the space group (at a tolerance of its own, so it can differ from the other tables') and the volume in Å³/atom of the lowest state, and the energy in meV per atom above the products: static, and then the free energy at 100, 300, 600 and 900 K:
F1, P1, 31.85: +38.8; +36.6, +32.0, +25.5, +19.5 (orderings of one framework)
F2, P1, 33.62: +46.6; +44.5, +40.0, +34.3, +30.0 (orderings of one framework)
S232, P1, 33.10: +49.0; +46.9, +42.7, +37.7, +34.8
F3, P1, 32.47: +48.7; +46.7, +42.7, +37.3, +33.0 (orderings of one framework)
S242, P1, 32.93: +49.3; +47.2, +43.0, +37.9, +35.0
S274, P1, 32.80: +50.4; +48.3, +44.2, +39.3, +36.5
S319, P1, 32.80: +51.5; +49.0, +44.2, +38.3, +34.5
S338, P1, 32.74: +51.8; +49.5, +44.9, +39.4, +35.9
S322, P1, 32.92: +51.6; +49.3, +44.9, +39.6, +36.4
S321, P1, 33.10: +51.6; +49.4, +45.0, +39.7, +36.5
S343, P1, 33.01: +51.8; +49.7, +45.3, +40.1, +37.0
S352, P1, 32.94: +51.9; +49.7, +45.4, +40.1, +37.0
S425, P1, 33.10: +52.7; +50.3, +45.6, +39.8, +36.1
S302, P1, 33.12: +51.2; +49.5, +45.7, +41.5, +39.4
S303, P1, 33.04: +51.2; +49.6, +46.1, +42.3, +40.5
S682, P1, 33.85: +55.0; +52.9, +48.4, +42.9, +39.6 (vibrations borrowed from the most alike state)
S1456, C2, 32.22: +60.6; +56.9, +50.7, +42.3, +36.0 (vibrations borrowed from the most alike state)
S1462, P1, 32.22: +60.7; +56.9, +50.8, +42.4, +36.1 (vibrations borrowed from the most alike state)
S1656, P1, 32.02: +62.3; +60.7, +58.0, +55.2, +54.4 (vibrations borrowed from the most alike state)
S2336, P1, 34.58: +73.4; +71.1, +65.7, +59.1, +54.6 (vibrations borrowed from the most alike state)

Would K16CaPb11Br32O4 split into other compounds? At each temperature in K, its lowest polymorph, that polymorph's free energy in meV per atom above the products', so that it splits where this is positive, and the reaction:
0 (static): S1, +38.7; K16CaPb11Br32O4 → 13 KBr + KPb2Br5 + Pb9Br10O4 + K2CaBr4
100: F1, +36.6; K16CaPb11Br32O4 → 13 KBr + KPb2Br5 + Pb9Br10O4 + K2CaBr4
200: F1, +34.4; K16CaPb11Br32O4 → 13 KBr + KPb2Br5 + Pb9Br10O4 + K2CaBr4
300: F1, +32.0; 2 K16CaPb11Br32O4 → 4 Pb3Br2O2 + 23 KBr + 5 KPb2Br5 + 2 K2CaBr4
450: F1, +28.5; 2 K16CaPb11Br32O4 → 4 Pb3Br2O2 + 23 KBr + 5 KPb2Br5 + 2 K2CaBr4
600: F1, +25.5; K16CaPb11Br32O4 → 2 Pb3Br2O2 + 10 KBr + KCaBr3 + 5 KPbBr3
750: F1, +22.7; K16CaPb11Br32O4 → 2 Pb3Br2O2 + 10 KBr + KCaBr3 + 5 KPbBr3
900: F1, +19.5; K16CaPb11Br32O4 → 2 Pb3Br2O2 + 10 KBr + KCaBr3 + 5 KPbBr3

In this potential, at 100 and 200 K K16CaPb11Br32O4 is unstable, and would split into K2CaBr4, KBr, KPb2Br5 and Pb9Br10O4; at 300 and 450 K it is unstable, and would split into K2CaBr4, KBr, KPb2Br5 and Pb3Br2O2; at 600, 750 and 900 K it is unstable, and would split into KBr, KCaBr3, KPbBr3 and Pb3Br2O2. The products are the lowest mixture of the competing phases at each temperature, as ordered harmonic solids or ideal gases at 1 bar. There are no liquids, so a temperature at which a gas appears is rough. They form no solid solutions, which flatters a hot crystal. Nothing here says how fast it would split.

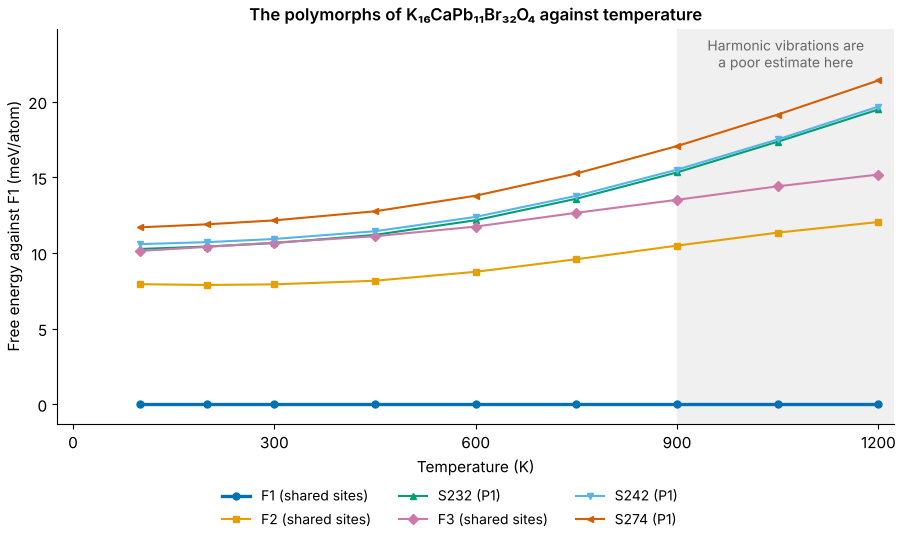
The free energies of the 6 polymorphs that come nearest to the lowest at some temperature up to 900 K, each with harmonic vibrations and any orderings of its own. The lowest is F1 from 100 to 900 K. The next is F2 at 300 K, 7.9 meV/atom higher, and F2 at 900 K, 10.5 meV/atom higher.

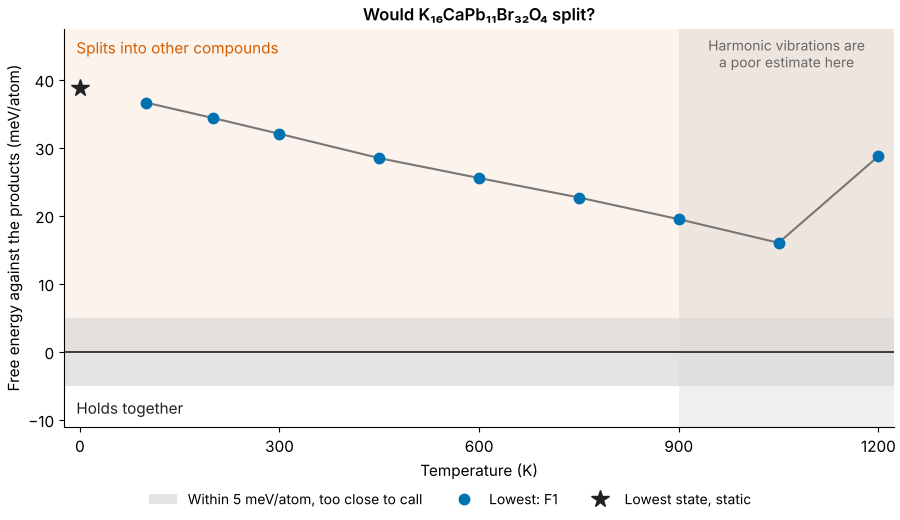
The free energy of the lowest polymorph against the lowest products at each temperature, in the learned potential with harmonic vibrations on both sides. It lies at +32.0 meV/atom at 300 K and +19.5 at 900 K. The products are K2CaBr4, KBr, KPb2Br5 and Pb3Br2O2 at 300 K, and KBr, KCaBr3, KPbBr3 and Pb3Br2O2 at 900 K. By 1200 K they are CaO, KBr, Pb3Br2O2 and PbBr2 gas. They form no solid solutions, and nothing is allowed to melt.
